# Inelastic neutron scattering: KV12Ag2Au9O36, polymorph S420

The nominal charges in KV12Ag2Au9O36 are K +1, V +5, Ag +1, Au +1 and O -2.

The phonons here are calculated in the learned interatomic potential that was used for the structure search.

A neutron that creates a phonon loses that phonon's energy, so the scattering at each momentum transfer Q maps the spectrum. For one mode of angular frequency ω and eigenvector e, the strength is |Σ b·exp(−Q·U·Q/2)·(Q·e)/√m|²·(n + 1)·ħ/(2ω). Σ runs over the primitive cell's N atoms, b is the natural element's coherent scattering length in pymatgen's table, U the atom's mean square displacement, m its mass and n the mode's occupation. The dynamical matrix is taken at Q with the atoms' positions in its phases, so e already holds the phase factor through which the atoms interfere. S(Q, E) is the sum of the strengths in an energy bin, averaged over the directions of Q, and divided by N and by the bin's width. Modes under 0.1 THz are left out.

## Polymorph S420

The phonons are the learned potential's, from a supercell of 2760 atoms. In each of 40 shells of Q, 0.25 1/Å thick, 100 vectors were drawn at random. The table gives S(Q, E) in thousandths of fm² per meV and atom, averaged over ranges of Q in 1/Å. Empty rows are skipped. Below the optical modes the scattering comes from few of the vectors, and is the least sure. Warming fills the low modes, but its thermal factor also weakens every one-phonon line, so the warm spectrum can lie under the cold one at high energies.

| Energy (meV) | 20 K, Q 0 to 2 | 20 K, Q 2 to 4 | 20 K, Q 4 to 6 | 20 K, Q 6 to 8 | 20 K, Q 8 to 10 | 300 K, Q 2 to 10 |
| --- | --- | --- | --- | --- | --- | --- |
| 0.0 to 2.6 | 2.2 | 39.5 | 88.9 | 169.8 | 262.7 | 474.9 |
| 2.6 to 5.2 | 3.3 | 56.7 | 141.7 | 256.9 | 342.7 | 462.1 |
| 5.2 to 7.8 | 3.4 | 45.0 | 106.4 | 194.9 | 269.6 | 238.5 |
| 7.8 to 10.5 | 3.9 | 36.8 | 97.9 | 164.3 | 237.3 | 159.6 |
| 10.5 to 13.1 | 2.3 | 25.8 | 64.9 | 108.9 | 154.8 | 84.7 |
| 13.1 to 15.7 | 2.1 | 24.6 | 60.8 | 103.3 | 146.6 | 67.2 |
| 15.7 to 18.3 | 1.6 | 18.2 | 45.2 | 74.4 | 108.2 | 44.1 |
| 18.3 to 20.9 | 1.3 | 14.6 | 35.8 | 62.3 | 85.6 | 32.7 |
| 20.9 to 23.5 | 1.8 | 17.6 | 43.2 | 73.6 | 101.1 | 35.7 |
| 23.5 to 26.2 | 1.7 | 13.1 | 33.3 | 58.0 | 79.2 | 25.0 |
| 26.2 to 28.8 | 1.5 | 13.2 | 32.3 | 54.6 | 75.9 | 22.3 |
| 28.8 to 31.4 | 2.0 | 15.4 | 38.2 | 63.1 | 88.4 | 25.1 |
| 31.4 to 34.0 | 1.8 | 11.4 | 28.8 | 46.5 | 67.7 | 18.3 |
| 34.0 to 36.6 | 2.2 | 12.3 | 31.1 | 53.3 | 72.7 | 20.1 |
| 36.6 to 39.2 | 2.4 | 12.0 | 29.5 | 48.1 | 67.5 | 18.1 |
| 39.2 to 41.9 | 3.4 | 15.0 | 36.5 | 60.8 | 86.7 | 22.5 |
| 41.9 to 44.5 | 1.2 | 5.2 | 11.7 | 21.4 | 29.0 | 7.1 |
| 44.5 to 47.1 | 0.2 | 1.0 | 2.5 | 4.3 | 5.9 | 1.3 |
| 52.3 to 54.9 | 0.2 | 1.3 | 2.8 | 5.0 | 6.7 | 1.4 |
| 54.9 to 57.6 | 0.2 | 1.3 | 2.7 | 5.3 | 6.8 | 1.7 |
| 57.6 to 60.2 | 0.4 | 2.2 | 5.6 | 9.9 | 13.1 | 3.2 |
| 60.2 to 62.8 | 0.7 | 4.1 | 11.1 | 19.8 | 25.5 | 6.3 |
| 62.8 to 65.4 | 0.3 | 1.8 | 4.6 | 8.2 | 11.0 | 2.6 |
| 65.4 to 68.0 | 0.9 | 4.5 | 11.1 | 20.4 | 27.8 | 6.4 |
| 68.0 to 70.6 | 0.9 | 4.2 | 10.3 | 18.7 | 25.9 | 5.9 |
| 75.9 to 78.5 | 0.0 | 0.9 | 2.5 | 4.1 | 6.1 | 1.6 |
| 78.5 to 81.1 | 0.0 | 0.7 | 1.7 | 2.6 | 4.0 | 1.1 |
| 81.1 to 83.7 | 0.0 | 0.4 | 1.0 | 2.0 | 2.7 | 0.7 |
| 83.7 to 86.3 | 0.0 | 0.5 | 1.4 | 2.1 | 3.2 | 0.8 |
| 86.3 to 89.0 | 0.0 | 0.5 | 1.1 | 2.0 | 3.6 | 0.8 |
| 89.0 to 91.6 | 0.0 | 0.5 | 1.4 | 2.6 | 3.8 | 0.9 |
| 91.6 to 94.2 | 0.1 | 0.6 | 1.6 | 2.8 | 4.1 | 1.0 |
| 94.2 to 96.8 | 0.1 | 0.7 | 2.1 | 3.6 | 6.2 | 1.3 |
| 96.8 to 99.4 | 0.1 | 1.4 | 3.5 | 5.7 | 9.3 | 2.1 |
| 99.4 to 102.0 | 0.1 | 1.0 | 2.5 | 4.5 | 6.2 | 1.5 |
| 102.0 to 104.6 | 0.3 | 1.6 | 4.2 | 6.7 | 9.6 | 2.3 |
| 104.6 to 107.3 | 0.4 | 2.2 | 5.8 | 10.2 | 14.1 | 3.4 |
| 107.3 to 109.9 | 0.4 | 2.0 | 5.2 | 8.7 | 12.3 | 2.9 |
| 109.9 to 112.5 | 0.2 | 1.2 | 2.9 | 5.2 | 7.5 | 1.7 |
| 112.5 to 115.1 | 0.1 | 0.6 | 1.4 | 2.6 | 3.5 | 0.8 |
| 115.1 to 117.7 | 0.2 | 1.1 | 2.7 | 4.7 | 6.6 | 1.5 |
| 117.7 to 120.3 | 0.1 | 0.6 | 1.7 | 2.8 | 3.9 | 0.8 |
| 120.3 to 123.0 | 0.3 | 1.3 | 3.4 | 6.1 | 8.4 | 1.9 |
| 123.0 to 125.6 | 0.5 | 2.8 | 6.8 | 12.6 | 17.3 | 4.0 |
| 125.6 to 128.2 | 0.2 | 0.9 | 2.3 | 4.2 | 5.6 | 1.3 |
| 128.2 to 130.8 | 0.1 | 0.5 | 1.1 | 2.3 | 3.1 | 0.7 |
| 130.8 to 133.4 | 0.0 | 0.0 | 0.0 | 0.0 | 0.1 | 0.0 |

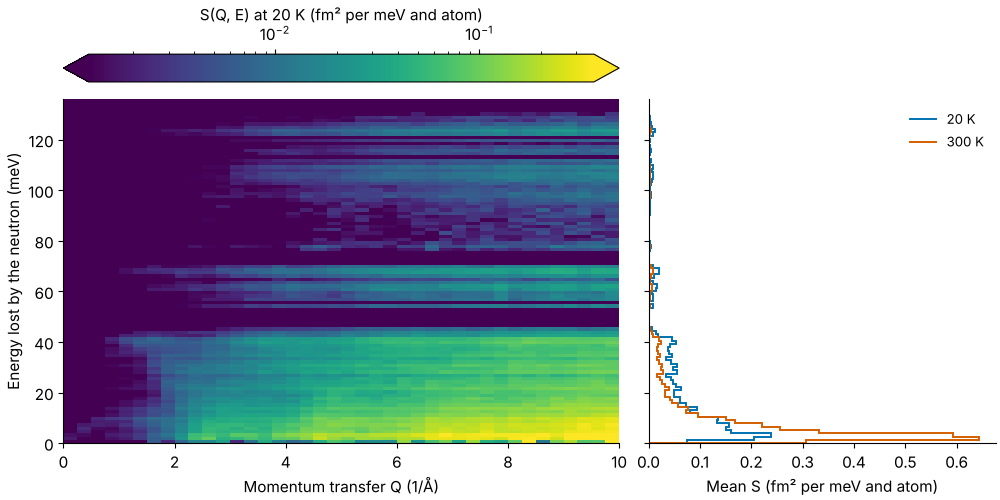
The coherent one-phonon scattering by a powder of S420 at 20 K (left, on a logarithmic scale), and its mean over Q from 2 to 10 1/Å at two temperatures (right). The speckle comes from sampling 100 vectors in each shell of Q.

These are the peaks of the mean spectrum at 20 K. A peak is a bin, 1.31 meV wide, that stands over three combined standard errors above the dip between it and any higher one. The search starts after the first bin that lies wholly above 0.1 THz, and at most the ten highest are listed.

| Energy (meV) | THz | S (fm² per meV and atom) | Standard error of S over ten batches of directions |
| --- | --- | --- | --- |
| 3.3 | 0.79 | 0.2388 | ±0.0056 |
| 13.7 | 3.32 | 0.0940 | ±0.0006 |
| 21.6 | 5.22 | 0.0640 | ±0.0007 |
| 28.1 | 6.80 | 0.0547 | ±0.0006 |
| 30.7 | 7.43 | 0.0548 | ±0.0008 |
| 34.7 | 8.38 | 0.0450 | ±0.0004 |
| 39.9 | 9.65 | 0.0529 | ±0.0006 |
| 62.1 | 15.02 | 0.0157 | ±0.0002 |
| 67.4 | 16.29 | 0.0206 | ±0.0003 |
| 123.6 | 29.89 | 0.0127 | ±0.0003 |

## Limits

As a test, six supercells were drawn from the harmonic phonons' own distribution of displacements, with zero-point motion. This is the rms force that the harmonic constants miss in them, as a share of the whole, at the first of 100, 300 and 600 K where it passes 40%. The test's supercell is smaller than the phonons', and has harmonic constants of its own. A large share need not shift an element's mean frequency much.

| T (K) | All atoms of S420 | O | K | V | Ag | Au |
| --- | --- | --- | --- | --- | --- | --- |
| 300 | 31% | 32% | 60% | 27% | 74% | 33% |
| 600 | 47% | 48% | 71% | 40% | 89% | 55% |

The bars cover the sampling alone. Incoherent scattering, absorption, scattering by several phonons and the modes' widths are left out, as is which Q and E an instrument can reach. In S420 47% of the rms force at 600 K isn't harmonic, so its values at that temperature and above are rough. For Ag in S420 74% of the rms force isn't harmonic at 300 K, so that element's motion is rough from there. No separate long-range electric term is added to the phonons, so the splitting of longitudinal from transverse optical modes is missing at Γ and rough near it.
